# The orderings of Rb9Ca5Sn4H27 on framework F1

The nominal charges in Rb9Ca5Sn4H27 are Rb +1, Ca +2, Sn +2 and H -1. This lists ways in which its elements can be arranged on one framework, each relaxed, atoms and cell together. These energies come from a learned interatomic potential, not from DFT, and are for static structures at zero pressure.

Framework F1 was taken from state S1. In its cell of 45 atoms, Ca and Sn share sites, which gives 126 arrangements. With the shared sites taken as alike it has space group P1, and 1 symmetry operations map the cell on itself. Symmetry leaves 126 distinct ones, and all were relaxed. In 121 the atoms left the framework as they relaxed. Most random orderings don't keep this framework.

The mean cell, in Å and degrees: a 5.940, b 9.176, c 17.551, α 78.0, β 89.3, γ 72.0
Its other atoms, in fractional coordinates:
Rb 0.945 0.146 0.828
Rb 0.207 0.653 0.033
Rb 0.910 0.254 0.073
Rb 0.492 0.063 0.183
Rb 0.730 0.630 0.173
Rb 0.740 0.625 0.866
Rb 0.312 0.354 0.513
Rb 0.978 0.044 0.534
Rb 0.716 0.648 0.610
H 0.022 0.245 0.645
H 0.118 0.333 0.921
H 0.385 0.764 0.425
H 0.743 0.933 0.059
H 0.456 0.811 0.727
H 0.567 0.084 0.646
H 0.038 0.444 0.750
H 0.367 0.306 0.044
H 0.766 0.572 0.028
H 0.322 0.146 0.335
H 0.116 0.333 0.200
H 0.741 0.913 0.916
H 0.652 0.298 0.378
H 0.115 0.170 0.664
H 0.966 0.441 0.327
H 0.631 0.323 0.210
H 0.213 0.658 0.218
H 0.794 0.391 0.522
H 0.567 0.152 0.664
H 0.335 0.545 0.370
H 0.690 0.793 0.307
H 0.239 0.525 0.627
H 0.046 0.006 0.232
H 0.505 0.998 0.524
H 0.883 0.701 0.446
H 0.910 0.991 0.380
H 0.193 0.764 0.841
The shared sites:
1 0.576 0.937 0.409
2 0.939 0.207 0.297
3 0.330 0.400 0.285
4 0.094 0.780 0.329
5 0.690 0.547 0.403
6 0.425 0.302 0.943
7 0.517 0.963 0.984
8 0.327 0.463 0.731
9 0.164 0.794 0.736

Each line gives the elements on the shared sites in that order, the space group before relaxing if it isn't P1, the number of arrangements that symmetry makes the same as this one, the relaxed volume in Å³/atom, and the energy in meV per atom above the lowest state of Rb9Ca5Sn4H27 that the search found. These are the 100 lowest of the 126, in no order.

Ca Sn Ca Ca Ca Sn Sn Sn Ca, ×1, 20.45, +59.0, left the framework
Ca Sn Ca Sn Ca Ca Ca Sn Sn, ×1, 22.48, +122.1, left the framework
Ca Ca Sn Ca Ca Sn Sn Ca Sn, ×1, 20.44, +60.3, left the framework
Ca Ca Ca Sn Ca Sn Sn Sn Ca, ×1, 20.66, +71.2, left the framework
Sn Ca Ca Sn Ca Sn Sn Ca Ca, ×1, 21.89, +121.5, left the framework
Sn Sn Ca Sn Ca Ca Ca Ca Sn, ×1, 22.83, +137.0, left the framework
Sn Sn Ca Ca Ca Sn Sn Ca Ca, ×1, 22.76, +114.3, left the framework
Sn Ca Ca Sn Ca Sn Ca Sn Ca, ×1, 20.89, +87.9, left the framework
Sn Sn Sn Ca Ca Ca Sn Ca Ca, ×1, 22.40, +133.1, left the framework
Sn Ca Sn Ca Ca Sn Ca Ca Sn, ×1, 19.62, +91.4, left the framework
Sn Ca Ca Ca Ca Ca Sn Sn Sn, ×1, 20.34, +39.1, left the framework
Sn Sn Ca Ca Ca Sn Ca Sn Ca, ×1, 20.48, +78.9, left the framework
Ca Ca Sn Sn Ca Ca Sn Sn Ca, ×1, 21.44, +120.0, left the framework
Ca Sn Ca Sn Ca Ca Sn Ca Sn, ×1, 22.10, +98.5, left the framework
Ca Ca Sn Ca Ca Sn Ca Sn Sn, ×1, 20.64, +48.6, left the framework
Ca Sn Sn Ca Ca Ca Sn Sn Ca, ×1, 20.89, +107.4, left the framework
Ca Ca Ca Sn Sn Sn Sn Ca Ca, ×1, 22.46, +121.5, left the framework
Ca Sn Sn Ca Sn Ca Ca Sn Ca, ×1, 21.65, +127.7, left the framework
Ca Sn Ca Ca Sn Sn Sn Ca Ca, ×1, 22.53, +125.9, left the framework
Sn Ca Ca Ca Sn Ca Ca Sn Sn, ×1, 22.02, +120.3, left the framework
Sn Ca Ca Ca Sn Ca Sn Ca Sn, ×1, 20.85, +59.3, left the framework
Ca Ca Sn Ca Sn Sn Ca Ca Sn, ×1, 21.43, +90.2, left the framework
Ca Ca Ca Sn Sn Sn Ca Sn Ca, ×1, 20.55, +90.1, left the framework
Ca Sn Ca Ca Sn Sn Ca Sn Ca, ×1, 20.93, +89.9, left the framework
Ca Ca Ca Ca Sn Ca Sn Sn Sn, ×1, 20.45, +35.6, left the framework
Ca Sn Sn Ca Sn Ca Ca Ca Sn, ×1, 21.82, +123.7, left the framework
Ca Sn Ca Sn Sn Ca Ca Sn Ca, ×1, 22.23, +136.4, left the framework
Ca Ca Sn Ca Sn Sn Sn Ca Ca, ×1, 21.25, +117.2, left the framework
Ca Sn Ca Ca Sn Sn Ca Ca Sn, ×1, 21.24, +94.0, left the framework
Ca Ca Ca Sn Sn Sn Ca Ca Sn, ×1, 20.77, +86.5, left the framework
Ca Sn Ca Sn Sn Ca Sn Ca Ca, ×1, 21.32, +133.2, left the framework
Ca Ca Sn Ca Sn Sn Ca Sn Ca, ×1, 20.66, +69.3, left the framework
Sn Ca Sn Ca Sn Sn Ca Ca Ca, ×1, 23.56, +132.5, left the framework
Sn Ca Ca Ca Sn Ca Sn Sn Ca, ×1, 20.91, +89.9, left the framework
Sn Ca Sn Sn Ca Ca Ca Ca Sn, ×1, 22.23, +136.1, left the framework
Sn Ca Sn Ca Ca Sn Sn Ca Ca, ×1, 21.15, +110.1, left the framework
Sn Sn Sn Ca Ca Ca Ca Ca Sn, ×1, 22.10, +135.3, left the framework
Ca Ca Ca Sn Ca Sn Sn Ca Sn, ×1, 20.73, +63.3, left the framework
Ca Sn Sn Ca Ca Ca Ca Sn Sn, ×1, 20.39, +108.5, left the framework
Ca Ca Sn Ca Ca Sn Sn Sn Ca, ×1, 20.17, +59.8, left the framework
Ca Ca Sn Sn Ca Ca Ca Sn Sn, ×1, 21.78, +119.0, left the framework
Ca Sn Ca Ca Ca Sn Sn Ca Sn, ×1, 20.39, +57.1
Ca Ca Ca Sn Ca Sn Ca Sn Sn, ×1, 20.27, +60.6, left the framework
Ca Sn Sn Ca Ca Ca Sn Ca Sn, ×1, 20.28, +75.3, left the framework
Ca Sn Ca Sn Ca Ca Sn Sn Ca, ×1, 21.01, +106.4, left the framework
Ca Sn Sn Sn Ca Sn Ca Ca Ca, ×1, 22.37, +127.1, left the framework
Ca Ca Sn Sn Ca Ca Sn Ca Sn, ×1, 21.57, +91.2, left the framework
Ca Sn Ca Ca Ca Sn Ca Sn Sn, ×1, 20.53, +44.2, left the framework
Sn Sn Ca Ca Ca Sn Ca Ca Sn, ×1, 20.91, +98.7, left the framework
Sn Ca Sn Ca Ca Sn Ca Sn Ca, ×1, 20.93, +78.6, left the framework
Sn Ca Ca Sn Ca Sn Ca Ca Sn, ×1, 21.33, +97.1, left the framework
Ca Ca Sn Ca Sn Ca Sn Ca Sn, ×1, 21.30, +77.5, left the framework
Ca Sn Sn Ca Sn Sn Ca Ca Ca, ×1, 22.53, +119.5, left the framework
Ca Ca Ca Sn Sn Ca Sn Sn Ca, ×1, 20.97, +97.8, left the framework
Ca Sn Ca Ca Sn Ca Sn Sn Ca, ×1, 21.63, +91.2, left the framework
Ca Ca Ca Ca Sn Sn Ca Sn Sn, ×1, 20.47, +41.1, left the framework
Sn Ca Ca Ca Sn Sn Ca Ca Sn, ×1, 21.84, +93.8, left the framework
Sn Sn Ca Ca Sn Ca Sn Ca Ca, ×1, 21.77, +130.8, left the framework
Sn Ca Ca Sn Sn Ca Sn Ca Ca, ×1, 23.44, +132.5, left the framework
Sn Sn Ca Ca Sn Ca Ca Sn Ca, ×1, 22.73, +130.0, left the framework
Sn Ca Ca Sn Sn Ca Ca Sn Ca, ×1, 21.09, +126.3, left the framework
Sn Ca Sn Ca Sn Ca Ca Ca Sn, ×1, 22.64, +136.0, left the framework
Ca Ca Sn Ca Sn Ca Ca Sn Sn, ×1, 22.60, +113.3, left the framework
Ca Ca Ca Ca Sn Sn Sn Ca Sn, ×1, 20.50, +48.8
Ca Ca Sn Sn Ca Sn Ca Sn Ca, ×1, 20.78, +84.6, left the framework
Ca Ca Sn Ca Ca Ca Sn Sn Sn, ×1, 20.35, +41.8, left the framework
Ca Sn Ca Sn Ca Sn Ca Ca Sn, ×1, 20.92, +97.6, left the framework
Ca Sn Sn Ca Ca Sn Ca Sn Ca, ×1, 19.88, +61.8, left the framework
Sn Sn Sn Ca Ca Sn Ca Ca Ca, ×1, 21.97, +136.8, left the framework
Sn Ca Ca Sn Ca Ca Sn Sn Ca, ×1, 21.23, +97.1, left the framework
Sn Ca Sn Ca Ca Ca Sn Ca Sn, ×1, 22.04, +79.3, left the framework
Sn Ca Ca Ca Ca Sn Ca Sn Sn, ×1, 20.10, +48.8
Sn Sn Ca Ca Ca Ca Sn Sn Ca, ×1, 20.01, +88.4, left the framework
Sn Ca Sn Sn Ca Sn Ca Ca Ca, ×1, 21.42, +131.1, left the framework
Sn Ca Sn Ca Ca Ca Ca Sn Sn, ×1, 20.45, +134.6, left the framework
Sn Ca Ca Ca Ca Sn Sn Ca Sn, ×1, 20.27, +58.4
Ca Ca Sn Sn Ca Sn Sn Ca Ca, ×1, 21.41, +125.6, left the framework
Ca Ca Ca Ca Ca Sn Sn Sn Sn, ×1, 19.74, 0.0
Ca Sn Sn Ca Ca Sn Sn Ca Ca, ×1, 21.26, +118.2, left the framework
Sn Sn Ca Ca Ca Ca Sn Ca Sn, ×1, 20.16, +74.7, left the framework
Sn Ca Sn Ca Ca Ca Sn Sn Ca, ×1, 20.46, +110.1, left the framework
Sn Ca Ca Sn Ca Ca Sn Ca Sn, ×1, 21.14, +83.7, left the framework
Ca Sn Sn Ca Ca Sn Ca Ca Sn, ×1, 20.51, +98.7, left the framework
Ca Ca Ca Sn Ca Ca Sn Sn Sn, ×1, 20.29, +50.4, left the framework
Ca Sn Ca Sn Ca Sn Ca Sn Ca, ×1, 21.07, +91.9, left the framework
Ca Sn Ca Ca Ca Ca Sn Sn Sn, ×1, 20.25, +43.5, left the framework
Ca Ca Sn Sn Ca Sn Ca Ca Sn, ×1, 21.51, +92.7, left the framework
Ca Sn Ca Sn Ca Sn Sn Ca Ca, ×1, 21.95, +137.9, left the framework
Sn Sn Ca Ca Ca Ca Ca Sn Sn, ×1, 20.65, +120.2, left the framework
Sn Ca Ca Ca Ca Sn Sn Sn Ca, ×1, 20.33, +60.7, left the framework
Sn Ca Ca Sn Ca Ca Ca Sn Sn, ×1, 22.57, +121.5, left the framework
Sn Ca Ca Ca Sn Sn Ca Sn Ca, ×1, 21.98, +83.8, left the framework
Ca Sn Ca Ca Sn Ca Sn Ca Sn, ×1, 21.93, +84.0, left the framework
Ca Ca Ca Sn Sn Ca Sn Ca Sn, ×1, 21.31, +86.4, left the framework
Ca Ca Sn Ca Sn Ca Sn Sn Ca, ×1, 21.55, +87.1, left the framework
Ca Ca Ca Ca Sn Sn Sn Sn Ca, ×1, 20.73, +56.4, left the framework
Ca Sn Ca Ca Sn Ca Ca Sn Sn, ×1, 22.50, +111.6, left the framework
Ca Ca Ca Sn Sn Ca Ca Sn Sn, ×1, 22.66, +114.1, left the framework
Sn Ca Ca Sn Sn Ca Ca Ca Sn, ×1, 22.97, +125.4, left the framework
Sn Ca Ca Ca Sn Sn Sn Ca Ca, ×1, 23.14, +111.5, left the framework

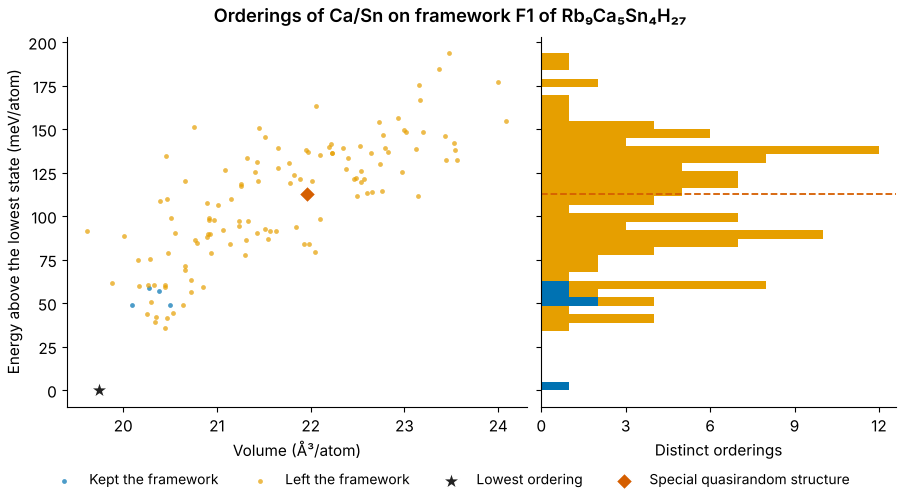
The 126 distinct orderings of Ca/Sn in the 45-atom cell of framework F1 lie from 0.0 to +193.5 meV/atom once relaxed. The special quasirandom structure lies at +112.8. The mean over all arrangements is +106.8. In 121 the atoms left the framework.
